# Thermoelectric transport: ZnSb12O19, polymorph S1

The bands are VASP's, in r²SCAN, with a Hubbard U where the polymorph has one.

The nominal charges in ZnSb12O19 are Zn +2, Sb +3 and O -2.

## Thermoelectric transport in ZnSb12O19 (S1)

The values are those of state S1, which stands for the polymorph. The bands, and any rates of scattering, are those of the calculation of the carriers.

### From the bands alone

The Seebeck coefficient S is the mean entropy that a carrier takes with it, over its charge. It depends on how the time between collisions changes with energy, and not on its size, so with few carriers, all of one kind, the bands nearly settle it. Rigid bands are filled to each doping. Two simple models show how much it hangs on the scattering: one time for all carriers, and a rate in proportion to the density of states, as sound waves give. σ/τ is the conductivity for each second of that one time. A mean S is tr(σS)/tr σ, in which each direction counts by its conductivity, so off-diagonal terms can put it outside the three entries shown. The second model's rate can turn the sign of S, which is that model's doing and no prediction. Where heat excites about as many carriers as the doping gives, electrons and holes cancel in S, which then hangs on the gap and on the ratio of their times.

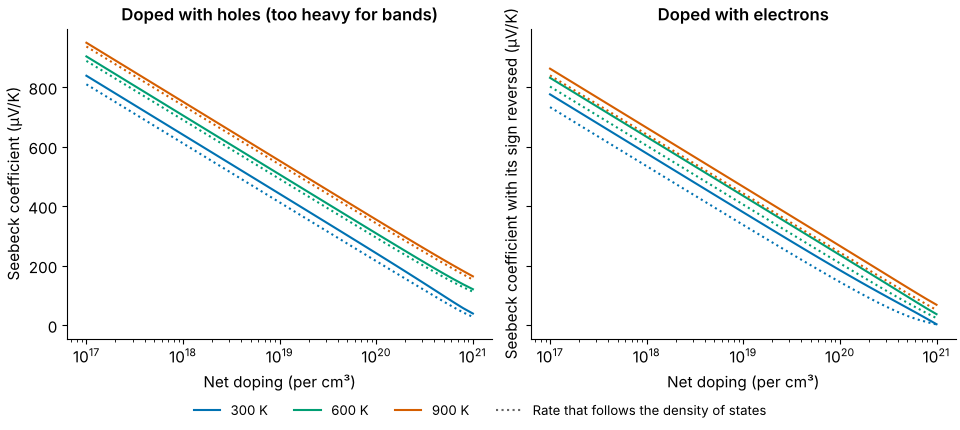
The Seebeck coefficient of ZnSb12O19 (S1) from its bands alone, for grains side by side. Solid lines give every carrier the same time between collisions, and dotted ones a rate of scattering in proportion to the density of states. Where the carriers are too heavy for bands, the values are only formal.

With holes, which are too heavy for band transport, so that these are formal values, BoltzTraP2's sums give the following, with S in μV/K:

| T (K) | Net doping per cm³ | Fermi level into the band (eV) | S xx | S yy | S zz | Mean S | Mean S in the second model | σ/τ (S/(m s)) |
| --- | --- | --- | --- | --- | --- | --- | --- | --- |
| 300 | 10¹⁷ | −0.213 | +849 | +830 | +841 | +838 | +809 | 3.56×10¹⁴ |
| 300 | 3×10¹⁷ | −0.184 | +754 | +736 | +746 | +744 | +715 | 1.07×10¹⁵ |
| 300 | 10¹⁸ | −0.153 | +650 | +632 | +642 | +640 | +611 | 3.56×10¹⁵ |
| 300 | 3×10¹⁸ | −0.125 | +556 | +537 | +548 | +545 | +516 | 1.07×10¹⁶ |
| 300 | 10¹⁹ | −0.093 | +452 | +433 | +444 | +441 | +413 | 3.54×10¹⁶ |
| 300 | 3×10¹⁹ | −0.064 | +357 | +338 | +349 | +346 | +318 | 1.05×10¹⁷ |
| 300 | 10²⁰ | −0.032 | +253 | +234 | +244 | +242 | +215 | 3.33×10¹⁷ |
| 300 | 3×10²⁰ | +0.002 | +158 | +138 | +146 | +145 | +122 | 8.68×10¹⁷ |
| 300 | 10²¹ | +0.051 | +60 | +43 | +34 | +39 | +28 | 1.70×10¹⁸ |
| 600 | 10¹⁷ | −0.473 | +913 | +914 | +898 | +903 | +888 | 1.84×10¹⁴ |
| 600 | 3×10¹⁷ | −0.416 | +818 | +820 | +804 | +809 | +793 | 5.52×10¹⁴ |
| 600 | 10¹⁸ | −0.354 | +714 | +716 | +700 | +705 | +690 | 1.84×10¹⁵ |
| 600 | 3×10¹⁸ | −0.297 | +620 | +621 | +605 | +610 | +595 | 5.51×10¹⁵ |
| 600 | 10¹⁹ | −0.235 | +516 | +518 | +502 | +506 | +491 | 1.83×10¹⁶ |
| 600 | 3×10¹⁹ | −0.177 | +422 | +423 | +407 | +412 | +397 | 5.45×10¹⁶ |
| 600 | 10²⁰ | −0.114 | +318 | +321 | +303 | +308 | +294 | 1.77×10¹⁷ |
| 600 | 3×10²⁰ | −0.052 | +224 | +230 | +209 | +215 | +202 | 4.91×10¹⁷ |
| 600 | 10²¹ | +0.026 | +126 | +144 | +111 | +121 | +113 | 1.27×10¹⁸ |
| 900 | 10¹⁷ | −0.748 | +952 | +977 | +937 | +949 | +937 | 1.28×10¹⁴ |
| 900 | 3×10¹⁷ | −0.663 | +857 | +882 | +843 | +855 | +842 | 3.85×10¹⁴ |
| 900 | 10¹⁸ | −0.570 | +753 | +778 | +739 | +751 | +738 | 1.28×10¹⁵ |
| 900 | 3×10¹⁸ | −0.484 | +659 | +684 | +644 | +656 | +643 | 3.85×10¹⁵ |
| 900 | 10¹⁹ | −0.391 | +555 | +580 | +540 | +552 | +540 | 1.28×10¹⁶ |
| 900 | 3×10¹⁹ | −0.305 | +460 | +486 | +446 | +458 | +445 | 3.83×10¹⁶ |
| 900 | 10²⁰ | −0.210 | +357 | +383 | +342 | +355 | +342 | 1.25×10¹⁷ |
| 900 | 3×10²⁰ | −0.121 | +263 | +292 | +248 | +262 | +249 | 3.60×10¹⁷ |
| 900 | 10²¹ | −0.012 | +162 | +199 | +147 | +164 | +153 | 1.04×10¹⁸ |

With four different tenths of the k-points left out of the fit, the mean S at 300 K and 10¹⁹ holes per cm³ is +440.9, +441.6, +441.1 and +440.7.

With electrons, BoltzTraP2's sums give the following, with S in μV/K:

| T (K) | Net doping per cm³ | Fermi level into the band (eV) | S xx | S yy | S zz | Mean S | Mean S in the second model | σ/τ (S/(m s)) |
| --- | --- | --- | --- | --- | --- | --- | --- | --- |
| 300 | 10¹⁷ | −0.178 | −790 | −773 | −773 | −776 | −733 | 1.49×10¹⁵ |
| 300 | 3×10¹⁷ | −0.149 | −696 | −678 | −678 | −681 | −638 | 4.47×10¹⁵ |
| 300 | 10¹⁸ | −0.118 | −592 | −575 | −574 | −577 | −534 | 1.49×10¹⁶ |
| 300 | 3×10¹⁸ | −0.089 | −497 | −480 | −480 | −483 | −440 | 4.46×10¹⁶ |
| 300 | 10¹⁹ | −0.058 | −394 | −377 | −376 | −379 | −337 | 1.48×10¹⁷ |
| 300 | 3×10¹⁹ | −0.027 | −300 | −283 | −283 | −286 | −244 | 4.37×10¹⁷ |
| 300 | 10²⁰ | +0.010 | −199 | −183 | −181 | −185 | −145 | 1.39×10¹⁸ |
| 300 | 3×10²⁰ | +0.056 | −109 | −100 | −92 | −97 | −63 | 3.55×10¹⁸ |
| 300 | 10²¹ | +0.139 | −2 | −28 | +4 | −3 | −3 | 6.28×10¹⁸ |
| 600 | 10¹⁷ | −0.410 | −840 | −840 | −828 | −831 | −802 | 9.94×10¹⁴ |
| 600 | 3×10¹⁷ | −0.353 | −745 | −746 | −733 | −737 | −707 | 2.98×10¹⁵ |
| 600 | 10¹⁸ | −0.291 | −641 | −642 | −629 | −633 | −604 | 9.93×10¹⁵ |
| 600 | 3×10¹⁸ | −0.234 | −546 | −547 | −535 | −538 | −509 | 2.98×10¹⁶ |
| 600 | 10¹⁹ | −0.171 | −443 | −444 | −431 | −435 | −405 | 9.88×10¹⁶ |
| 600 | 3×10¹⁹ | −0.113 | −348 | −349 | −336 | −340 | −311 | 2.93×10¹⁷ |
| 600 | 10²⁰ | −0.046 | −243 | −247 | −232 | −236 | −208 | 9.33×10¹⁷ |
| 600 | 3×10²⁰ | +0.024 | −146 | −155 | −137 | −141 | −116 | 2.46×10¹⁸ |
| 600 | 10²¹ | +0.131 | −36 | −63 | −34 | −37 | −24 | 5.05×10¹⁸ |
| 900 | 10¹⁷ | −0.660 | −865 | −877 | −861 | −862 | −840 | 7.06×10¹⁴ |
| 900 | 3×10¹⁷ | −0.575 | −770 | −783 | −766 | −767 | −745 | 2.12×10¹⁵ |
| 900 | 10¹⁸ | −0.482 | −667 | −679 | −663 | −664 | −641 | 7.05×10¹⁵ |
| 900 | 3×10¹⁸ | −0.396 | −572 | −584 | −568 | −569 | −546 | 2.11×10¹⁶ |
| 900 | 10¹⁹ | −0.302 | −468 | −481 | −464 | −465 | −443 | 7.02×10¹⁶ |
| 900 | 3×10¹⁹ | −0.216 | −373 | −386 | −369 | −370 | −348 | 2.08×10¹⁷ |
| 900 | 10²⁰ | −0.119 | −269 | −283 | −265 | −266 | −245 | 6.70×10¹⁷ |
| 900 | 3×10²⁰ | −0.022 | −172 | −190 | −170 | −171 | −151 | 1.81×10¹⁸ |
| 900 | 10²¹ | +0.112 | −64 | −91 | −70 | −69 | −51 | 4.16×10¹⁸ |

With four different tenths of the k-points left out of the fit, the mean S at 300 K and 10¹⁹ electrons per cm³ is −378.9, −379.8, −378.2 and −379.1.

### With calculated scattering

The power factor S²σ needs the time between collisions, which the calculation of the mobility gave state by state. The figure of merit is zT = S²σT/(κₑ + κₗ), where κₑ is the heat that the carriers conduct and κₗ the lattice's. The means are for grains side by side, which is the most that a polycrystal can conduct. In their Seebeck coefficient each direction counts by its conductivity, whereas AMSET's printout, shown with the mobility, has the plain mean. By convention here, the highest power factor is sought only where the Seebeck coefficient is at least 100 μV/K in size, and the highest zT at any doping. L = κₑ/σT is the Lorenz number, which tends to π²k²/3e² in a metal. The lattice's conductivity is the polymorph's mean from its phonons in the learned potential, with that calculation's limits, which grow when it is hot: 0.85 W/(m K) at 300 K, 0.76 W/(m K) at 600 K and 0.75 W/(m K) at 900 K.

With electrons at 300 K, the tensors that AMSET returned give:

| Electrons per cm³ | σ (S/cm) | S (μV/K) | S²σ (μW/(cm K²)) | κₑ (W/(m K)) | L (10⁻⁸ V²/K²) | zT |
| --- | --- | --- | --- | --- | --- | --- |
| 3×10¹⁷ | 0.162 | −631 | 0.0646 | 4.41×10⁻⁵ | 0.91 | 0.0023 |
| 10¹⁸ | 0.526 | −529 | 0.147 | 1.44×10⁻⁴ | 0.91 | 0.0052 |
| 3×10¹⁸ | 1.52 | −436 | 0.289 | 4.23×10⁻⁴ | 0.93 | 0.010 |
| 10¹⁹ | 4.73 | −336 | 0.533 | 0.00136 | 0.96 | 0.019 |
| 3×10¹⁹ | 12.9 | −246 | 0.777 | 0.00391 | 1.01 | 0.027 |
| 10²⁰ | 35.2 | −153 | 0.825 | 0.0119 | 1.13 | 0.029 |
| 3×10²⁰ | 74.3 | −81 | 0.487 | 0.0282 | 1.27 | 0.017 |
| 10²¹ | 111 | −11 | 0.0141 | 0.0545 | 1.64 | 4.7×10⁻⁴ |

The power factor peaks, between those rows, at 0.855 μW/(cm K²), with 6.7×10¹⁹ electrons per cm³ and S = −183 μV/K. The coarser mesh gives 0.875. The figure of merit peaks, between those rows, at 0.0299, with 6.3×10¹⁹ electrons per cm³ and S = −188 μV/K. The coarser mesh gives 0.0306. The best row has zT = 8.25×10⁻⁵ W/(m K²) × 300 K / (0.0119 + 0.849) W/(m K) = 0.029.

With electrons at 600 K, the tensors that AMSET returned give:

| Electrons per cm³ | σ (S/cm) | S (μV/K) | S²σ (μW/(cm K²)) | κₑ (W/(m K)) | L (10⁻⁸ V²/K²) | zT |
| --- | --- | --- | --- | --- | --- | --- |
| 3×10¹⁷ | 0.0376 | −718 | 0.0194 | 1.91×10⁻⁵ | 0.85 | 0.0015 |
| 10¹⁸ | 0.124 | −615 | 0.0470 | 6.27×10⁻⁵ | 0.84 | 0.0037 |
| 3×10¹⁸ | 0.368 | −521 | 0.0996 | 1.85×10⁻⁴ | 0.84 | 0.0078 |
| 10¹⁹ | 1.19 | −418 | 0.208 | 6.02×10⁻⁴ | 0.84 | 0.016 |
| 3×10¹⁹ | 3.42 | −324 | 0.360 | 0.00175 | 0.85 | 0.028 |
| 10²⁰ | 10.3 | −223 | 0.515 | 0.00554 | 0.89 | 0.040 |
| 3×10²⁰ | 25.2 | −135 | 0.456 | 0.0152 | 1.01 | 0.035 |
| 10²¹ | 48.4 | −45 | 0.0985 | 0.0414 | 1.43 | 0.0074 |

The power factor peaks, between those rows, at 0.530 μW/(cm K²), with 1.5×10²⁰ electrons per cm³ and S = −190 μV/K. The coarser mesh gives 0.550. The figure of merit peaks, between those rows, at 0.0413, with 1.5×10²⁰ electrons per cm³ and S = −190 μV/K. The coarser mesh gives 0.0428. The best row has zT = 5.15×10⁻⁵ W/(m K²) × 600 K / (0.00554 + 0.762) W/(m K) = 0.040.

With electrons at 900 K, the tensors that AMSET returned give:

| Electrons per cm³ | σ (S/cm) | S (μV/K) | S²σ (μW/(cm K²)) | κₑ (W/(m K)) | L (10⁻⁸ V²/K²) | zT |
| --- | --- | --- | --- | --- | --- | --- |
| 3×10¹⁷ | 0.0162 | −763 | 0.00941 | 1.25×10⁻⁵ | 0.86 | 0.0011 |
| 10¹⁸ | 0.0535 | −660 | 0.0233 | 4.10×10⁻⁵ | 0.85 | 0.0028 |
| 3×10¹⁸ | 0.159 | −565 | 0.0507 | 1.21×10⁻⁴ | 0.85 | 0.0061 |
| 10¹⁹ | 0.520 | −462 | 0.111 | 3.95×10⁻⁴ | 0.84 | 0.013 |
| 3×10¹⁹ | 1.51 | −367 | 0.204 | 0.00115 | 0.85 | 0.025 |
| 10²⁰ | 4.71 | −265 | 0.330 | 0.00372 | 0.88 | 0.040 |
| 3×10²⁰ | 12.3 | −172 | 0.366 | 0.0108 | 0.97 | 0.044 |
| 10²¹ | 27.7 | −78 | 0.167 | 0.0332 | 1.33 | 0.019 |

The power factor peaks, between those rows, at 0.376 μW/(cm K²), with 2.3×10²⁰ electrons per cm³ and S = −196 μV/K. The coarser mesh gives 0.388. The figure of merit peaks, between those rows, at 0.0448, with 2.3×10²⁰ electrons per cm³ and S = −196 μV/K. The coarser mesh gives 0.0462. The best row has zT = 3.66×10⁻⁵ W/(m K²) × 900 K / (0.0108 + 0.746) W/(m K) = 0.044.

### Limits

The error bar on a Seebeck coefficient from the bands alone is its largest change when a tenth of the k-points is left out of the fit. An error bar on a value with calculated scattering is its change on a coarser mesh. That covers the sampling alone, and not the functional or the model. The electrons' coupling to polar phonons is α = 4.1, and AMSET's rates are only of the first order in it, so their mobility from the Boltzmann equation is rough. Along [−2 2 1] the electrons' mass is over 3, so their motion that way would be by hopping, and band transport's values along it aren't to be believed. At 600 and 900 K the electrons' free path is no more than an atomic spacing, so the Boltzmann equation fails there, with all that rests on it. Spin–orbit coupling is left out of S1, though heavy elements make up much of a band edge in the run that relaxed the cell, so that side's mass is uncertain. No power factor is given for holes. The holes' conductivity mass is over 3 electron masses, so they would go only about an atomic spacing between collisions, and band transport doesn't describe them. The holes are so heavy that they may hop, and the Seebeck coefficient of a band then doesn't apply. The error bar on zT also has that of the lattice's conductivity, 30% at 300 K and taken as the same share when hot, added in quadrature. A power factor is only as good as the mobility, whose limits it shares, and so is zT. The bands are taken as rigid, and as they are at 0 K. Whether the crystal can be doped so far, or survives these temperatures, isn't decided here.
